# Bound pairs of defects: TiRe6Si2O18, polymorph S1

The nominal charges in TiRe6Si2O18 are Ti +4, Re +4, Si +4 and O -2.

Defects of opposite charge attract, and two antisites that undo each other can sit side by side. So the cheapest neutral exchanges or pairs of vacancies were put in one cell and relaxed, the first on its chosen site and the second on the nearest site of its kind. A vacancy near its own interstitial wasn't tried. Such a pair may heal, but where it doesn't it can be much cheaper than the two apart. Such a cell is neutral, but its dipole still meets its images. That is taken away as for two point charges, of the size that the two have when apart, in the static permittivity, and half of it joins the error bar, taken at their nominal charges if those are larger.

The supercell of 108 atoms, the settings of VASP's r²SCAN+rVV10, the formation energy and the crystal's chemical potentials are those of the native point defects. There the perfect cell's energy was −2014.1580 eV, and HSE06's band edges gave E_v = 6.150 eV and a gap of 0.57 eV.

The charge corrections rest on a permittivity of 13 that was only roughly fitted to the supercells' potentials, whose error adds 0.056 q² eV to each error bar in quadrature.

## The Si-on-Ti antisite with the Ti-on-Si antisite

The two sites are 4.71 Å apart in the perfect crystal. VASP printed this energy after each step of the relaxation, in eV, and then these last iterations.

```
   1 F= -.20093231E+04 E0= -.20093231E+04  d E =-.485930E-11
   1 F= -.20099561E+04 E0= -.20099561E+04  d E =-.200996E+04
   2 F= -.20110605E+04 E0= -.20110605E+04  d E =-.201106E+04
   3 F= -.20102033E+04 E0= -.20102033E+04  d E =-.201020E+04
   4 F= -.20122596E+04 E0= -.20122596E+04  d E =-.201226E+04
   5 F= -.20116884E+04 E0= -.20116884E+04  d E =-.201169E+04
   6 F= -.20124641E+04 E0= -.20124641E+04  d E =-.201246E+04
   7 F= -.20123657E+04 E0= -.20123657E+04  d E =-.201237E+04
   8 F= -.20125168E+04 E0= -.20125168E+04  d E =-.201252E+04
   9 F= -.20124847E+04 E0= -.20124847E+04  d E =-.201248E+04
  10 F= -.20125256E+04 E0= -.20125256E+04  d E =-.201253E+04
  11 F= -.20125217E+04 E0= -.20125217E+04  d E =-.201252E+04
  12 F= -.20125287E+04 E0= -.20125287E+04  d E =-.201253E+04
  13 F= -.20125250E+04 E0= -.20125250E+04  d E =-.201252E+04
  14 F= -.20125295E+04 E0= -.20125295E+04  d E =-.201253E+04
  15 F= -.20125265E+04 E0= -.20125265E+04  d E =-.201253E+04
  16 F= -.20125298E+04 E0= -.20125298E+04  d E =-.201253E+04
  17 F= -.20125269E+04 E0= -.20125269E+04  d E =-.201253E+04
   1 F= -.20125294E+04 E0= -.20125294E+04  d E =-.371657E-14

       N       E                     dE             d eps       ncg     rms          rms(c)
...
DAV:   2    -0.201255062037E+04    0.35674E-01   -0.31411E-01  1072   0.406E+00    0.186E+00
DAV:   3    -0.201254227839E+04    0.83420E-02   -0.41254E-02  1160   0.115E+00    0.842E-01
DAV:   4    -0.201253159517E+04    0.10683E-01   -0.27532E-02  1280   0.638E-01    0.427E-01
DAV:   5    -0.201252972818E+04    0.18670E-02   -0.15033E-02  1224   0.457E-01    0.262E-01
DAV:   6    -0.201252941296E+04    0.31522E-03   -0.99772E-04   496   0.293E-01    0.187E-01
DAV:   7    -0.201252937659E+04    0.36369E-04   -0.17034E-03   552   0.192E-01
   1 F= -.20125294E+04 E0= -.20125294E+04  d E =-.371657E-14

  free  energy   TOTEN  =     -2012.52937659 eV
  energy  without entropy=    -2012.52937659  energy(sigma->0) =    -2012.52937659
```

With the other k-point the same atoms gave this.

```
   1 F= -.20125610E+04 E0= -.20125610E+04  d E =-.419639E-18
```

Among the native defects, the two relaxed states gave these values.

| State | E_defect − E_perfect (eV) | Far atoms' constant (V) | E_corr (eV) | E_f against the pure elements, at E_F = 0 (eV) |
|---|---|---|---|---|
| Si-on-Ti antisite at 0 | 5.724 | 0.000 | 0.000 | 1.73 |
| Ti-on-Si antisite at 0 | −4.004 | 0.000 | 0.000 | −0.01 |

The pair's cell lies −2012.5294 − (−2014.1580) = 1.629 eV from the perfect one, and its largest force ended at 0.034 eV/Å. The relaxation and the second sampling of k took 44 min of wall time on 16 CPU cores. Far apart the two are cheapest at charges 0 and 0, where they cost (5.724) + (0.000) + (−4.004) + (0.000) = 1.720 eV, counting each one's difference and its correction. Their binding energy is 1.720 − (1.629) = 0.09 ± 0.01 eV, where a positive value means that they attract. The error bar covers the k-points, the corrections and the three relaxations, and leaves out strain between images and the functional. An exchange adds and removes nothing, so the pair costs 1.63 eV under any conditions.

## The Re-on-Si antisite with the Si-on-Re antisite

Each of the two has an odd electron, so the pair was started both without spin and with two parallel spins, and the lower run is shown. Other spin states weren't tried.

The two sites are 3.49 Å apart in the perfect crystal. VASP printed this energy after each step of the relaxation, in eV, and then these last iterations.

```
   1 F= -.20034615E+04 E0= -.20034615E+04  d E =-.290705E-06  mag=    -0.0000
   1 F= -.20080939E+04 E0= -.20080939E+04  d E =-.200809E+04  mag=     0.0000
   2 F= -.20082756E+04 E0= -.20082756E+04  d E =-.200828E+04  mag=     2.0000
   3 F= -.20094338E+04 E0= -.20094338E+04  d E =-.200943E+04  mag=     2.0000
   4 F= -.20089035E+04 E0= -.20089034E+04  d E =-.200890E+04  mag=     1.9930
   5 F= -.20098658E+04 E0= -.20098658E+04  d E =-.200987E+04  mag=     2.0000
   6 F= -.20095765E+04 E0= -.20095765E+04  d E =-.200958E+04  mag=     2.0000
   7 F= -.20099905E+04 E0= -.20099905E+04  d E =-.200999E+04  mag=     2.0000
   8 F= -.20099165E+04 E0= -.20099165E+04  d E =-.200992E+04  mag=     2.0000
   9 F= -.20099927E+04 E0= -.20099927E+04  d E =-.200999E+04  mag=     2.0000
  10 F= -.20100006E+04 E0= -.20100006E+04  d E =-.201000E+04  mag=     2.0000
  11 F= -.20099985E+04 E0= -.20099985E+04  d E =-.201000E+04  mag=     2.0000
  12 F= -.20099847E+04 E0= -.20099847E+04  d E =-.200998E+04  mag=     2.0000
  13 F= -.20100099E+04 E0= -.20100099E+04  d E =-.201001E+04  mag=     2.0000
  14 F= -.20075218E+04 E0= -.20075218E+04  d E =-.200752E+04  mag=     2.0000
  15 F= -.20099925E+04 E0= -.20099925E+04  d E =-.200999E+04  mag=     2.0000
  16 F= -.20099520E+04 E0= -.20099520E+04  d E =-.200995E+04  mag=     2.0000
  17 F= -.20099960E+04 E0= -.20099960E+04  d E =-.201000E+04  mag=     2.0000
  18 F= -.20098931E+04 E0= -.20098931E+04  d E =-.200989E+04  mag=     2.0000
  19 F= -.20099940E+04 E0= -.20099940E+04  d E =-.200999E+04  mag=     2.0000
  20 F= -.20099774E+04 E0= -.20099774E+04  d E =-.200998E+04  mag=     2.0000
   1 F= -.20099798E+04 E0= -.20099798E+04  d E =-.199955E-16  mag=     2.0000
   1 F= -.20100126E+04 E0= -.20100126E+04  d E =-.233523E-17  mag=     2.0000

       N       E                     dE             d eps       ncg     rms          rms(c)
DAV:   1    -0.201001247386E+04   -0.20100E+04   -0.25559E-03   808   0.331E-01    0.301E-01
DAV:   2    -0.201001253488E+04   -0.61018E-04   -0.65732E-04   792   0.166E-01    0.175E-01
DAV:   3    -0.201001257348E+04   -0.38603E-04   -0.40280E-04   768   0.207E-01
   1 F= -.20100126E+04 E0= -.20100126E+04  d E =-.233523E-17  mag=     2.0000

  free  energy   TOTEN  =     -2010.01257348 eV
  energy  without entropy=    -2010.01257348  energy(sigma->0) =    -2010.01257348
```

With the other k-point the same atoms gave this.

```
   1 F= -.20100394E+04 E0= -.20100394E+04  d E =-.113798E-16  mag=     2.0000
```

Among the native defects, the two relaxed states gave these values.

| State | E_defect − E_perfect (eV) | Far atoms' constant (V) | E_corr (eV) | E_f against the pure elements, at E_F = 0 (eV) |
|---|---|---|---|---|
| Re-on-Si antisite at 0 | −37.363 | 0.000 | 0.000 | 6.28 |
| Si-on-Re antisite at 0 | 41.562 | 0.000 | 0.000 | −2.08 |

The pair's cell lies −2010.0126 − (−2014.1580) = 4.145 eV from the perfect one, and its largest force ended at 0.170 eV/Å. The relaxation and the second sampling of k took 134 min of wall time on 16 CPU cores. Far apart the two are cheapest at charges 0 and 0, where they cost (−37.363) + (0.000) + (41.562) + (0.000) = 4.200 eV, counting each one's difference and its correction. Their binding energy is 4.200 − (4.145) = 0.05 ± 0.04 eV, where a positive value means that they attract. The error bar covers the k-points, the corrections and the three relaxations, and leaves out strain between images and the functional. An exchange adds and removes nothing, so the pair costs 4.15 eV under any conditions.

At the undoped crystal's Fermi level at 600 K a lone defect can take another charge. In their lowest charges there, the two cost 4.11 eV when O-rich and 4.11 eV when O-poor, so against those the neutral pair is bound by −0.03 and −0.03 eV. A charged pair wasn't tried, and could bind more.

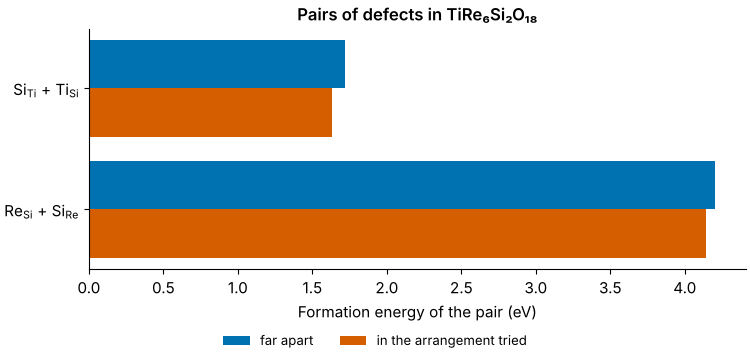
Each neutral pair's formation energy with its two defects far apart, and with the second on the nearest site of its kind to the first one's chosen site, which needn't be the closest pair in the crystal. The difference is their binding energy. A subscript is the site.

One arrangement of each pair was tried: the first defect on its chosen site, and the second on the nearest to that, which needn't be its own best. Another may bind more strongly.
